# Powder patterns and thermal motion: NaInAgHgO2, polymorph F1

DFT here is VASP in r²SCAN+rVV10.

The nominal charges in NaInAgHgO2 are Na +1, In +1, Ag +1, Hg +1 and O -2.

The phonons here are calculated in the learned interatomic potential that was used for the structure search.

A powder pattern is how a laboratory would recognise the phase. The lines' places follow from the cell by Bragg's law, λ = 2d sin θ, and their strengths from the structure factor F = Σ f·exp(−2π² g·U·g)·exp(2πi g·r), summed over the atoms. Here g is the reciprocal vector of length 1/d, r an atom's place, U its tensor of mean square displacements, and f its scattering strength. For X-rays f starts at the atomic number and falls with sin θ/λ, and for neutrons it's a fixed length, which doesn't grow with the atomic number. Both come from standard tables for neutral, natural atoms. The wavelength is set to λ = 1.5406 Å (copper Kα₁) throughout.

Polymorph F1 is an ensemble of orderings. Patterns were simulated for ordering F1-1 (Cm, 36 atoms) and ordering F1-37 (Cm, 36 atoms), which stand for 70% and 28% of its weight at 300 K, each for itself and for any uncalculated orderings that are assigned to it. The drawn pattern is their sum with those weights. Each is a periodic ordering, so disorder within a crystal isn't included.

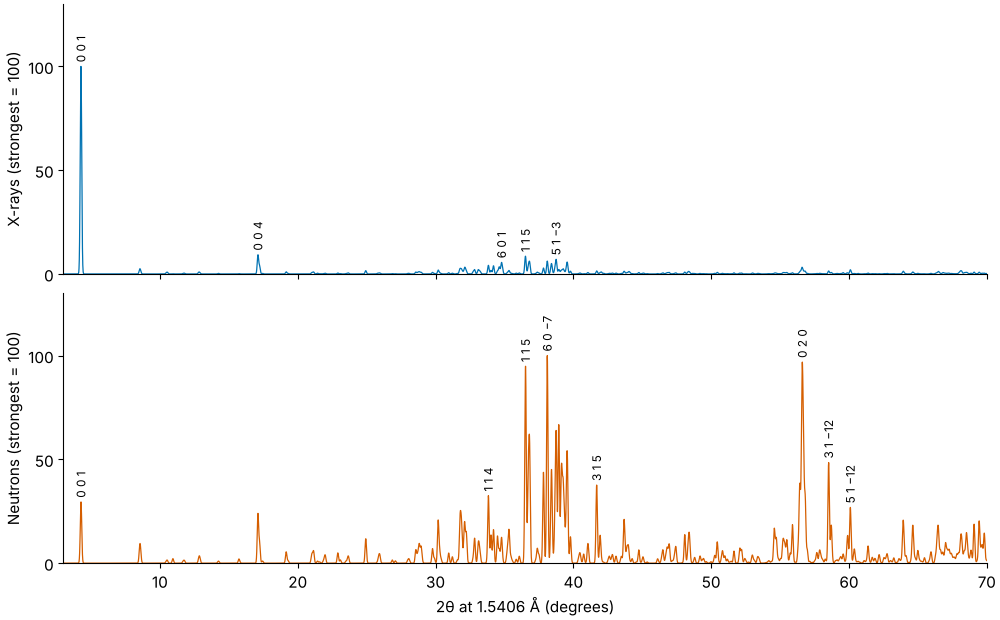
The calculated powder pattern of ordering F1-1 and ordering F1-37, added by their weights as separate crystallites, for X-rays (top) and neutrons (bottom). Lines are given a full width of 0.12°, and some strong peaks are labelled, in the conventional cell of ordering F1-1, by the reflection that adds the most at their top.

## Ordering F1-1

DFT's static cell, in Cm, has a = 16.793, b = 3.232 and c = 21.442 Å, with α = 90.0°, β = 106.9° and γ = 90.0°. The thermal strain comes from the learned potential's phonons in twelve strained cells. To first order it is the elastic compliance times Σ E·γ/V, where E is a mode's energy with its zero-point part, γ its Grüneisen tensor and V the volume. At 300 K that gives 0.48%, 0.57% and 0.90% along a, b and c. The cell then has a = 16.873, b = 3.250 and c = 21.635 Å, with α = 90.0°, β = 106.8° and γ = 90.0°, which is 2.0% larger in volume. The fractional coordinates are left as DFT's.

### Thermal motion

An atom of mass m has U = Σ E·e·e*/(m·ω²), averaged over the mesh's wave vectors and summed over the branches, where E is a mode's energy with its zero-point part and e the atom's part of its eigenvector. These come from the learned potential's harmonic phonons, on a mesh of 20×8×4. A finite mesh misses a little of the longest waves' motion. At 300 K the distinct sites have the following, in Å², with B = 8π²U for the mean.

| Element and Wyckoff letter | x | y | z | Least U | Middle | Greatest | Mean U | B |
| --- | --- | --- | --- | --- | --- | --- | --- | --- |
| O a | 0.3735 | 0.5000 | 0.0822 | 0.0055 | 0.0057 | 0.0082 | 0.0065 | 0.51 |
| O a | 0.7059 | 0.0000 | 0.9325 | 0.0056 | 0.0056 | 0.0080 | 0.0064 | 0.50 |
| O a | 0.8896 | 0.0000 | 0.8217 | 0.0058 | 0.0061 | 0.0077 | 0.0065 | 0.52 |
| O a | 0.3551 | 0.0000 | 0.1927 | 0.0057 | 0.0061 | 0.0093 | 0.0070 | 0.55 |
| O a | 0.5384 | 0.0000 | 0.0826 | 0.0054 | 0.0057 | 0.0081 | 0.0064 | 0.51 |
| O a | 0.8712 | 0.5000 | 0.9325 | 0.0054 | 0.0057 | 0.0079 | 0.0064 | 0.50 |
| O a | 0.5508 | 0.0000 | 0.8216 | 0.0056 | 0.0057 | 0.0084 | 0.0065 | 0.52 |
| O a | 0.5284 | 0.5000 | 0.1962 | 0.0056 | 0.0059 | 0.0088 | 0.0068 | 0.53 |
| O a | 0.2042 | 0.0000 | 0.0811 | 0.0055 | 0.0056 | 0.0080 | 0.0064 | 0.50 |
| O a | 0.5400 | 0.5000 | 0.9349 | 0.0054 | 0.0057 | 0.0078 | 0.0063 | 0.50 |
| O a | 0.7193 | 0.5000 | 0.8201 | 0.0061 | 0.0064 | 0.0081 | 0.0069 | 0.54 |
| O a | 0.1927 | 0.5000 | 0.1974 | 0.0059 | 0.0060 | 0.0083 | 0.0067 | 0.53 |
| Na a | 0.2897 | 0.0000 | 0.0071 | 0.0099 | 0.0106 | 0.0107 | 0.0104 | 0.82 |
| Na a | 0.6010 | 0.0000 | 0.2643 | 0.0107 | 0.0116 | 0.0180 | 0.0134 | 1.06 |
| Na a | 0.4548 | 0.5000 | 0.0087 | 0.0097 | 0.0105 | 0.0109 | 0.0104 | 0.82 |
| Na a | 0.2805 | 0.0000 | 0.2640 | 0.0109 | 0.0131 | 0.0145 | 0.0128 | 1.01 |
| Na a | 0.1225 | 0.5000 | 0.0072 | 0.0092 | 0.0099 | 0.0110 | 0.0100 | 0.79 |
| Na a | 0.4805 | 0.5000 | 0.7523 | 0.0101 | 0.0115 | 0.0163 | 0.0127 | 1.00 |
| Ag a | 0.7287 | 0.5000 | 0.5037 | 0.0136 | 0.0201 | 0.0318 | 0.0218 | 1.72 |
| Ag a | 0.7976 | 0.0000 | 0.7238 | 0.0079 | 0.0156 | 0.0391 | 0.0209 | 1.65 |
| Ag a | 0.3810 | 0.5000 | 0.5285 | 0.0157 | 0.0185 | 0.0301 | 0.0214 | 1.69 |
| Ag a | 0.6548 | 0.5000 | 0.7113 | 0.0110 | 0.0175 | 0.0282 | 0.0189 | 1.49 |
| Ag a | 0.6807 | 0.0000 | 0.6037 | 0.0105 | 0.0167 | 0.0288 | 0.0186 | 1.47 |
| Ag a | 0.4185 | 0.0000 | 0.4286 | 0.0235 | 0.0269 | 0.0320 | 0.0275 | 2.17 |
| In a | 0.2824 | 0.5000 | 0.1375 | 0.0036 | 0.0038 | 0.0079 | 0.0051 | 0.40 |
| In a | 0.7948 | 0.0000 | 0.8744 | 0.0038 | 0.0038 | 0.0077 | 0.0051 | 0.40 |
| In a | 0.4485 | 0.0000 | 0.1417 | 0.0037 | 0.0037 | 0.0081 | 0.0052 | 0.41 |
| In a | 0.4633 | 0.0000 | 0.8792 | 0.0037 | 0.0037 | 0.0072 | 0.0049 | 0.38 |
| In a | 0.1151 | 0.0000 | 0.1374 | 0.0037 | 0.0037 | 0.0073 | 0.0049 | 0.39 |
| In a | 0.6292 | 0.5000 | 0.8757 | 0.0037 | 0.0037 | 0.0079 | 0.0051 | 0.40 |
| Hg a | 0.3430 | 0.0000 | 0.6305 | 0.0138 | 0.0172 | 0.0215 | 0.0175 | 1.38 |
| Hg a | 0.4556 | 0.5000 | 0.3233 | 0.0265 | 0.0328 | 0.0406 | 0.0333 | 2.63 |
| Hg a | 0.5507 | 0.5000 | 0.5156 | 0.0142 | 0.0187 | 0.0229 | 0.0186 | 1.47 |
| Hg a | 0.5184 | 0.0000 | 0.6357 | 0.0132 | 0.0186 | 0.0193 | 0.0170 | 1.35 |
| Hg a | 0.2678 | 0.5000 | 0.3890 | 0.0196 | 0.0218 | 0.0299 | 0.0238 | 1.88 |
| Hg a | 0.6047 | 0.0000 | 0.4088 | 0.0195 | 0.0243 | 0.0300 | 0.0246 | 1.94 |

| T (K) | Mean U of O | Mean U of Na | Mean U of Ag | Mean U of In | Mean U of Hg |
| --- | --- | --- | --- | --- | --- |
| 0 | 0.0029 | 0.0039 | 0.0023 | 0.0011 | 0.0018 |
| 100 | 0.0036 | 0.0052 | 0.0075 | 0.0020 | 0.0077 |
| 200 | 0.0050 | 0.0082 | 0.0145 | 0.0035 | 0.0150 |
| 300 | 0.0066 | 0.0116 | 0.0215 | 0.0050 | 0.0225 |
| 400 | 0.0083 | 0.0152 | 0.0286 | 0.0067 | 0.0299 |
| 600 | 0.0120 | 0.0224 | 0.0429 | 0.0099 | 0.0448 |
| 900 | 0.0176 | 0.0333 | 0.0643 | 0.0148 | 0.0672 |

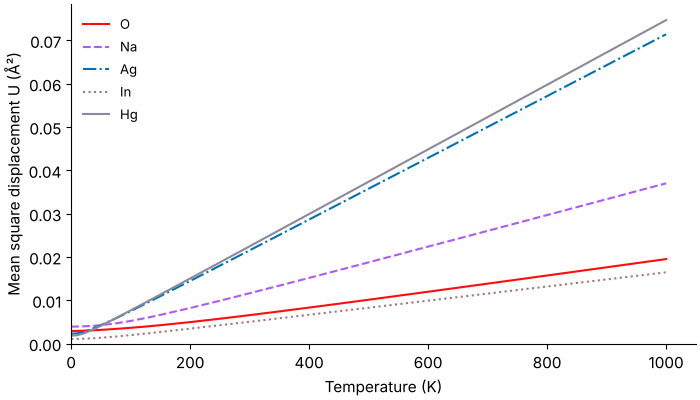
The harmonic mean square displacement along one direction in ordering F1-1, averaged over directions and over each element's atoms. What remains at 0 K is zero-point motion.

### The strongest X-ray line, worked through

For 0 0 1, d = 20.7101 Å, so 2θ = 4.26° and sin θ/λ = 0.0241 per Å. Each element's sum is over its atoms in the calculated cell of 36, and holds their phases and thermal factors.

| Element | f (electrons) | Sum, real part | Imaginary part |
| --- | --- | --- | --- |
| O | 7.95 | 7.654 | 0.376 |
| Na | 10.89 | 2.832 | 1.136 |
| Ag | 46.79 | −4.081 | −2.330 |
| In | 48.75 | 4.067 | 0.196 |
| Hg | 79.70 | −4.382 | 0.497 |

Adding f times each sum gives |F| = 254.2 electrons. The line's strength is |F|² times the number of equivalent reflections, 2, times the Lorentz and polarisation factor (1 + cos²2θ)/(sin²θ·cos θ) = 1442.7. Neutrons have the same form without the factor 1 + cos²2θ.

### Lines

From 2θ = 3.1° to 70°, 197 distinct reflections reach 1% of the strongest for X-rays or for neutrons. These are the 150 strongest. Reflections that overlap are listed apart.

| h k l | d (Å) | 2θ (°) | Equivalents | X-ray F (electrons) | X-ray strength (strongest = 100) | Neutron F (fm) | Neutron strength (strongest = 100) |
| --- | --- | --- | --- | --- | --- | --- | --- |
| 0 0 1 | 20.7101 | 4.26 | 2 | 254.2 | 100.0 | 8.6 | 18.2 |
| 0 0 2 | 10.3550 | 8.53 | 2 | 80.7 | 2.5 | 9.9 | 6.1 |
| 2 0 0 | 8.0759 | 10.95 | 2 | 22.0 | 0.1 | 7.3 | 2.0 |
| 2 0 2 | 5.6276 | 15.73 | 2 | 44.3 | 0.2 | 10.3 | 2.0 |
| 0 0 4 | 5.1775 | 17.11 | 2 | 364.8 | 12.5 | 38.6 | 23.3 |
| 2 0 3 | 4.6279 | 19.16 | 2 | 137.9 | 1.4 | 20.8 | 5.4 |
| 4 0 −1 | 4.1979 | 21.15 | 2 | 118.4 | 0.8 | 18.6 | 3.6 |
| 4 0 −2 | 4.1951 | 21.16 | 2 | 81.3 | 0.4 | 13.6 | 1.9 |
| 4 0 0 | 4.0380 | 21.99 | 2 | 76.7 | 0.3 | 18.7 | 3.3 |
| 2 0 4 | 3.8787 | 22.91 | 2 | 111.6 | 0.6 | 23.6 | 4.9 |
| 4 0 −4 | 3.7538 | 23.68 | 2 | 105.0 | 0.5 | 17.9 | 2.7 |
| 2 0 −6 | 3.5688 | 24.93 | 2 | 192.6 | 1.6 | 33.7 | 8.5 |
| 4 0 2 | 3.4403 | 25.88 | 2 | 97.6 | 0.4 | 19.7 | 2.7 |
| 4 0 −5 | 3.4293 | 25.96 | 2 | 92.0 | 0.3 | 19.1 | 2.6 |
| 1 1 1 | 3.1226 | 28.56 | 4 | 127.6 | 1.0 | 21.8 | 5.5 |
| 4 0 −6 | 3.1044 | 28.73 | 2 | 151.6 | 0.7 | 22.5 | 2.9 |
| 1 1 −2 | 3.0954 | 28.82 | 4 | 140.6 | 1.2 | 26.7 | 8.1 |
| 2 0 −7 | 3.0807 | 28.96 | 2 | 151.1 | 0.7 | 30.6 | 5.3 |
| 1 1 2 | 2.9977 | 29.78 | 4 | 132.6 | 1.0 | 25.4 | 6.9 |
| 0 0 7 | 2.9586 | 30.18 | 2 | 108.4 | 0.3 | 30.3 | 4.8 |
| 1 1 −3 | 2.9579 | 30.19 | 4 | 195.3 | 2.2 | 38.3 | 15.3 |
| 2 0 6 | 2.8865 | 30.95 | 2 | 171.8 | 0.8 | 31.2 | 4.9 |
| 3 1 −1 | 2.8137 | 31.78 | 4 | 163.5 | 1.4 | 28.4 | 7.7 |
| 6 0 −2 | 2.8108 | 31.81 | 2 | 109.6 | 0.3 | 32.9 | 5.1 |
| 4 0 −7 | 2.8044 | 31.89 | 2 | 319.1 | 2.6 | 57.2 | 15.5 |
| 3 1 −2 | 2.7938 | 32.01 | 4 | 92.1 | 0.4 | 15.1 | 2.1 |
| 1 1 −4 | 2.7855 | 32.11 | 4 | 227.3 | 2.6 | 41.8 | 16.3 |
| 6 0 −1 | 2.7740 | 32.24 | 2 | 112.2 | 0.3 | 41.9 | 8.1 |
| 6 0 −4 | 2.7339 | 32.73 | 2 | 238.2 | 1.4 | 21.6 | 2.1 |
| 3 1 −3 | 2.7259 | 32.83 | 4 | 195.1 | 1.8 | 26.9 | 6.5 |
| 3 1 1 | 2.7048 | 33.09 | 4 | 221.0 | 2.3 | 27.1 | 6.5 |
| 6 0 0 | 2.6920 | 33.25 | 2 | 208.7 | 1.0 | 21.9 | 2.1 |
| 1 1 4 | 2.6470 | 33.84 | 4 | 357.2 | 5.7 | 61.7 | 32.2 |
| 3 1 −4 | 2.6197 | 34.20 | 4 | 277.8 | 3.4 | 34.7 | 10.0 |
| 1 1 −5 | 2.5981 | 34.49 | 4 | 218.2 | 2.0 | 39.7 | 12.9 |
| 0 0 8 | 2.5888 | 34.62 | 2 | 424.1 | 3.8 | 23.1 | 2.2 |
| 6 0 1 | 2.5760 | 34.80 | 2 | 505.0 | 5.4 | 48.4 | 9.4 |
| 2 0 7 | 2.5500 | 35.16 | 2 | 112.2 | 0.3 | 23.4 | 2.2 |
| 4 0 −8 | 2.5383 | 35.33 | 2 | 323.3 | 2.1 | 62.1 | 15.1 |
| 6 0 −6 | 2.5025 | 35.85 | 2 | 165.3 | 0.5 | 22.2 | 1.9 |
| 1 1 5 | 2.4586 | 36.52 | 4 | 498.8 | 9.4 | 90.6 | 60.3 |
| 3 1 3 | 2.4565 | 36.55 | 4 | 272.2 | 2.8 | 72.8 | 38.9 |
| 6 0 2 | 2.4392 | 36.82 | 2 | 540.6 | 5.4 | 104.0 | 39.2 |
| 2 0 −9 | 2.4038 | 37.38 | 2 | 241.0 | 1.0 | 42.5 | 6.4 |
| 6 0 −7 | 2.3596 | 38.11 | 2 | 705.9 | 8.6 | 171.5 | 100.0 |
| 3 1 −6 | 2.3442 | 38.37 | 4 | 107.5 | 0.4 | 22.2 | 3.3 |
| 5 1 −2 | 2.3406 | 38.43 | 4 | 399.4 | 5.4 | 71.6 | 34.3 |
| 5 1 −1 | 2.3301 | 38.61 | 4 | 116.2 | 0.5 | 18.9 | 2.4 |
| 5 1 −3 | 2.3216 | 38.76 | 4 | 511.3 | 8.7 | 92.9 | 56.9 |
| 3 1 4 | 2.3111 | 38.94 | 4 | 274.5 | 2.5 | 98.4 | 63.4 |
| 4 0 −9 | 2.3068 | 39.02 | 2 | 212.3 | 0.7 | 38.9 | 4.9 |
| 0 0 9 | 2.3011 | 39.11 | 2 | 293.6 | 1.4 | 77.8 | 19.7 |
| 6 0 3 | 2.2935 | 39.25 | 2 | 405.1 | 2.7 | 97.8 | 30.8 |
| 5 1 0 | 2.2912 | 39.29 | 4 | 113.5 | 0.4 | 22.9 | 3.4 |
| 1 1 6 | 2.2774 | 39.54 | 4 | 376.5 | 4.5 | 69.7 | 30.9 |
| 5 1 −4 | 2.2750 | 39.58 | 4 | 326.4 | 3.4 | 60.2 | 23.0 |
| 5 1 1 | 2.2279 | 40.46 | 4 | 110.1 | 0.4 | 22.5 | 3.1 |
| 6 0 −8 | 2.2129 | 40.74 | 2 | 57.1 | 0.0 | 34.1 | 3.5 |
| 3 1 −7 | 2.1974 | 41.04 | 4 | 157.4 | 0.7 | 34.1 | 6.9 |
| 3 1 5 | 2.1648 | 41.69 | 4 | 252.2 | 1.8 | 79.1 | 36.2 |
| 2 0 −10 | 2.1622 | 41.74 | 2 | 151.2 | 0.3 | 28.3 | 2.3 |
| 5 1 −6 | 2.1198 | 42.62 | 4 | 119.9 | 0.4 | 23.2 | 3.0 |
| 1 1 7 | 2.1089 | 42.85 | 4 | 119.0 | 0.4 | 19.5 | 2.1 |
| 8 0 −4 | 2.0975 | 43.09 | 2 | 163.2 | 0.3 | 28.5 | 2.2 |
| 0 0 10 | 2.0710 | 43.67 | 2 | 319.7 | 1.3 | 78.3 | 16.4 |
| 6 0 −9 | 2.0696 | 43.70 | 2 | 155.9 | 0.3 | 35.8 | 3.4 |
| 1 1 −8 | 2.0678 | 43.74 | 4 | 113.1 | 0.3 | 23.2 | 2.9 |
| 2 0 9 | 2.0615 | 43.88 | 2 | 248.9 | 0.8 | 50.2 | 6.7 |
| 3 1 6 | 2.0235 | 44.75 | 4 | 172.4 | 0.7 | 30.0 | 4.6 |
| 5 1 4 | 1.9522 | 46.48 | 4 | 96.2 | 0.2 | 23.2 | 2.6 |
| 8 0 −7 | 1.9510 | 46.51 | 2 | 221.2 | 0.5 | 40.2 | 3.9 |
| 4 0 8 | 1.9393 | 46.81 | 2 | 165.4 | 0.3 | 33.1 | 2.6 |
| 7 1 −3 | 1.9347 | 46.92 | 4 | 130.4 | 0.4 | 24.0 | 2.7 |
| 7 1 −2 | 1.9331 | 46.97 | 4 | 175.3 | 0.7 | 36.3 | 6.2 |
| 7 1 −1 | 1.9149 | 47.44 | 4 | 174.2 | 0.6 | 38.4 | 6.8 |
| 3 1 7 | 1.8908 | 48.08 | 4 | 237.4 | 1.2 | 53.3 | 12.8 |
| 0 0 11 | 1.8827 | 48.30 | 2 | 268.4 | 0.7 | 29.7 | 2.0 |
| 7 1 0 | 1.8815 | 48.34 | 4 | 152.2 | 0.5 | 30.5 | 4.2 |
| 2 0 10 | 1.8796 | 48.39 | 2 | 247.8 | 0.6 | 50.6 | 5.7 |
| 5 1 5 | 1.8505 | 49.20 | 4 | 121.9 | 0.3 | 27.1 | 3.2 |
| 6 0 −11 | 1.8078 | 50.44 | 2 | 334.3 | 1.0 | 69.6 | 10.1 |
| 3 1 −10 | 1.7948 | 50.83 | 4 | 138.4 | 0.3 | 35.6 | 5.2 |
| 4 0 9 | 1.7890 | 51.01 | 2 | 121.1 | 0.1 | 29.5 | 1.8 |
| 1 1 −10 | 1.7836 | 51.17 | 4 | 106.4 | 0.2 | 21.4 | 1.9 |
| 3 1 8 | 1.7681 | 51.66 | 4 | 203.2 | 0.7 | 38.0 | 5.8 |
| 6 0 7 | 1.7545 | 52.09 | 2 | 199.5 | 0.3 | 54.9 | 6.0 |
| 5 1 6 | 1.7506 | 52.21 | 4 | 186.6 | 0.6 | 39.8 | 6.3 |
| 2 0 11 | 1.7265 | 53.00 | 2 | 188.5 | 0.3 | 34.7 | 2.3 |
| 7 1 3 | 1.7155 | 53.36 | 4 | 128.4 | 0.3 | 23.3 | 2.1 |
| 3 1 −11 | 1.6802 | 54.57 | 4 | 149.1 | 0.3 | 63.5 | 14.8 |
| 10 0 −5 | 1.6780 | 54.65 | 2 | 245.0 | 0.5 | 48.9 | 4.4 |
| 1 1 −11 | 1.6630 | 55.19 | 4 | 186.8 | 0.5 | 44.2 | 7.0 |
| 7 1 −9 | 1.6611 | 55.25 | 4 | 197.7 | 0.6 | 44.8 | 7.2 |
| 10 0 −6 | 1.6586 | 55.35 | 2 | 290.8 | 0.6 | 63.8 | 7.3 |
| 5 1 7 | 1.6546 | 55.49 | 4 | 209.8 | 0.7 | 46.1 | 7.6 |
| 7 1 4 | 1.6480 | 55.73 | 4 | 141.3 | 0.3 | 34.5 | 4.2 |
| 6 0 8 | 1.6435 | 55.90 | 2 | 238.9 | 0.4 | 90.6 | 14.5 |
| 10 0 −7 | 1.6297 | 56.41 | 2 | 156.8 | 0.2 | 33.2 | 1.9 |
| 5 1 −11 | 1.6276 | 56.49 | 4 | 235.9 | 0.8 | 50.9 | 9.0 |
| 0 2 0 | 1.6251 | 56.59 | 2 | 726.8 | 3.7 | 201.4 | 70.2 |
| 9 1 −3 | 1.6234 | 56.65 | 4 | 275.7 | 1.1 | 106.2 | 39.0 |
| 9 1 −4 | 1.6218 | 56.71 | 4 | 268.6 | 1.0 | 96.5 | 32.1 |
| 9 1 −2 | 1.6151 | 56.97 | 4 | 135.0 | 0.3 | 41.9 | 6.0 |
| 9 1 −1 | 1.5974 | 57.66 | 4 | 112.4 | 0.2 | 28.4 | 2.7 |
| 0 0 13 | 1.5931 | 57.83 | 2 | 123.7 | 0.1 | 32.0 | 1.7 |
| 7 1 −10 | 1.5919 | 57.88 | 4 | 148.1 | 0.3 | 36.6 | 4.5 |
| 9 1 −6 | 1.5897 | 57.97 | 4 | 112.1 | 0.2 | 27.2 | 2.5 |
| 3 1 −12 | 1.5759 | 58.52 | 4 | 378.5 | 1.9 | 119.8 | 47.1 |
| 9 1 0 | 1.5711 | 58.72 | 4 | 151.1 | 0.3 | 25.1 | 2.1 |
| 1 1 −12 | 1.5551 | 59.38 | 4 | 111.8 | 0.2 | 25.5 | 2.1 |
| 0 2 4 | 1.5505 | 59.58 | 4 | 254.8 | 0.8 | 35.4 | 4.0 |
| 4 0 11 | 1.5439 | 59.86 | 2 | 185.4 | 0.2 | 42.5 | 2.9 |
| 6 0 9 | 1.5426 | 59.91 | 2 | 198.9 | 0.2 | 78.1 | 9.7 |
| 5 1 −12 | 1.5385 | 60.09 | 4 | 344.8 | 1.5 | 72.3 | 16.5 |
| 9 1 1 | 1.5375 | 60.13 | 4 | 200.6 | 0.5 | 24.9 | 2.0 |
| 7 1 6 | 1.5092 | 61.38 | 4 | 219.1 | 0.6 | 50.7 | 7.8 |
| 6 0 −14 | 1.4912 | 62.20 | 2 | 48.3 | 0.0 | 38.8 | 2.3 |
| 9 1 −9 | 1.4842 | 62.53 | 4 | 132.7 | 0.2 | 27.5 | 2.2 |
| 2 2 −6 | 1.4790 | 62.78 | 4 | 127.0 | 0.2 | 27.8 | 2.3 |
| 3 1 11 | 1.4612 | 63.63 | 4 | 55.6 | 0.0 | 24.9 | 1.8 |
| 5 1 −13 | 1.4554 | 63.91 | 4 | 317.7 | 1.1 | 67.0 | 13.0 |
| 7 1 −12 | 1.4541 | 63.98 | 4 | 126.8 | 0.2 | 32.4 | 3.0 |
| 7 1 7 | 1.4412 | 64.62 | 4 | 317.3 | 1.1 | 73.5 | 15.3 |
| 9 1 −10 | 1.4394 | 64.71 | 4 | 167.1 | 0.3 | 27.9 | 2.2 |
| 2 2 −7 | 1.4374 | 64.81 | 4 | 103.7 | 0.1 | 26.1 | 1.9 |
| 0 2 7 | 1.4244 | 65.48 | 4 | 84.5 | 0.1 | 28.0 | 2.2 |
| 9 1 4 | 1.4076 | 66.36 | 4 | 147.1 | 0.2 | 26.7 | 1.9 |
| 8 0 8 | 1.4069 | 66.39 | 2 | 149.1 | 0.1 | 35.7 | 1.7 |
| 6 2 −2 | 1.4069 | 66.39 | 4 | 76.6 | 0.1 | 28.5 | 2.2 |
| 4 2 −7 | 1.4061 | 66.44 | 4 | 208.4 | 0.4 | 47.6 | 6.2 |
| 12 0 −4 | 1.4054 | 66.47 | 2 | 208.9 | 0.2 | 53.8 | 3.9 |
| 12 0 −5 | 1.4051 | 66.49 | 2 | 274.1 | 0.4 | 57.8 | 4.5 |
| 6 2 −1 | 1.4022 | 66.65 | 4 | 76.8 | 0.1 | 35.5 | 3.4 |
| 3 1 −14 | 1.3955 | 67.01 | 4 | 170.6 | 0.3 | 56.0 | 8.4 |
| 1 1 13 | 1.3935 | 67.12 | 4 | 159.0 | 0.2 | 40.4 | 4.4 |
| 9 1 −11 | 1.3920 | 67.20 | 4 | 149.6 | 0.2 | 30.2 | 2.5 |
| 0 0 15 | 1.3807 | 67.82 | 2 | 146.1 | 0.1 | 54.8 | 4.0 |
| 7 1 8 | 1.3755 | 68.11 | 4 | 286.3 | 0.8 | 56.0 | 8.3 |
| 6 2 1 | 1.3744 | 68.17 | 4 | 354.4 | 1.2 | 38.3 | 3.9 |
| 11 1 −2 | 1.3739 | 68.20 | 4 | 184.0 | 0.3 | 39.4 | 4.1 |
| 1 1 −14 | 1.3720 | 68.31 | 4 | 108.8 | 0.1 | 26.0 | 1.8 |
| 4 2 −8 | 1.3686 | 68.50 | 4 | 212.4 | 0.4 | 51.2 | 6.9 |
| 6 0 11 | 1.3681 | 68.53 | 2 | 212.2 | 0.2 | 55.6 | 4.0 |
| 12 0 −8 | 1.3669 | 68.60 | 2 | 123.6 | 0.1 | 41.6 | 2.3 |
| 9 1 5 | 1.3592 | 69.04 | 4 | 131.0 | 0.2 | 34.5 | 3.1 |
| 11 1 −1 | 1.3586 | 69.08 | 4 | 347.6 | 1.1 | 79.2 | 16.2 |
| 6 2 2 | 1.3524 | 69.44 | 4 | 348.3 | 1.1 | 85.4 | 18.7 |
| 4 0 −16 | 1.3514 | 69.50 | 2 | 174.5 | 0.1 | 44.2 | 2.5 |
| 2 2 −9 | 1.3463 | 69.80 | 4 | 148.4 | 0.2 | 34.2 | 3.0 |
| 12 0 0 | 1.3460 | 69.82 | 2 | 260.1 | 0.3 | 93.4 | 11.1 |

## Ordering F1-37

DFT's static cell, in Cm, has a = 16.911, b = 3.219 and c = 21.386 Å, with α = 90.0°, β = 107.5° and γ = 90.0°. The thermal strain comes from the learned potential's phonons in twelve strained cells. To first order it is the elastic compliance times Σ E·γ/V, where E is a mode's energy with its zero-point part, γ its Grüneisen tensor and V the volume. At 300 K that gives 0.46%, 0.57% and 0.84% along a, b and c. The cell then has a = 16.990, b = 3.238 and c = 21.567 Å, with α = 90.0°, β = 107.5° and γ = 90.0°, which is 1.9% larger in volume. The fractional coordinates are left as DFT's.

### Thermal motion

An atom of mass m has U = Σ E·e·e*/(m·ω²), averaged over the mesh's wave vectors and summed over the branches, where E is a mode's energy with its zero-point part and e the atom's part of its eigenvector. These come from the learned potential's harmonic phonons, on a mesh of 20×8×4. A finite mesh misses a little of the longest waves' motion. At 300 K the distinct sites have the following, in Å², with B = 8π²U for the mean.

| Element and Wyckoff letter | x | y | z | Least U | Middle | Greatest | Mean U | B |
| --- | --- | --- | --- | --- | --- | --- | --- | --- |
| Na a | 0.7080 | 0.0000 | 0.9917 | 0.0095 | 0.0105 | 0.0109 | 0.0103 | 0.82 |
| Ag a | 0.2716 | 0.5000 | 0.5004 | 0.0137 | 0.0195 | 0.0268 | 0.0200 | 1.58 |
| Na a | 0.3940 | 0.0000 | 0.7335 | 0.0100 | 0.0118 | 0.0169 | 0.0129 | 1.02 |
| Ag a | 0.2013 | 0.0000 | 0.2777 | 0.0082 | 0.0159 | 0.0358 | 0.0200 | 1.58 |
| In a | 0.7137 | 0.5000 | 0.8604 | 0.0037 | 0.0038 | 0.0075 | 0.0050 | 0.39 |
| In a | 0.2041 | 0.0000 | 0.1251 | 0.0038 | 0.0038 | 0.0075 | 0.0050 | 0.40 |
| O a | 0.6236 | 0.5000 | 0.9161 | 0.0056 | 0.0057 | 0.0078 | 0.0064 | 0.50 |
| O a | 0.2923 | 0.0000 | 0.0667 | 0.0055 | 0.0056 | 0.0076 | 0.0063 | 0.49 |
| O a | 0.1104 | 0.0000 | 0.1786 | 0.0060 | 0.0061 | 0.0076 | 0.0065 | 0.52 |
| O a | 0.6401 | 0.0000 | 0.8047 | 0.0057 | 0.0062 | 0.0090 | 0.0070 | 0.55 |
| Hg a | 0.6492 | 0.0000 | 0.3696 | 0.0141 | 0.0156 | 0.0204 | 0.0167 | 1.32 |
| Hg a | 0.5288 | 0.5000 | 0.6740 | 0.0210 | 0.0316 | 0.0358 | 0.0295 | 2.33 |
| Na a | 0.5429 | 0.5000 | 0.9901 | 0.0095 | 0.0105 | 0.0108 | 0.0103 | 0.81 |
| Ag a | 0.6171 | 0.5000 | 0.4744 | 0.0134 | 0.0171 | 0.0283 | 0.0196 | 1.55 |
| Na a | 0.7141 | 0.0000 | 0.7330 | 0.0104 | 0.0134 | 0.0142 | 0.0126 | 1.00 |
| Hg a | 0.4570 | 0.5000 | 0.4970 | 0.0137 | 0.0178 | 0.0234 | 0.0183 | 1.44 |
| In a | 0.5478 | 0.0000 | 0.8564 | 0.0037 | 0.0037 | 0.0076 | 0.0050 | 0.40 |
| In a | 0.5358 | 0.0000 | 0.1208 | 0.0037 | 0.0037 | 0.0070 | 0.0048 | 0.38 |
| O a | 0.4584 | 0.0000 | 0.9159 | 0.0054 | 0.0058 | 0.0078 | 0.0063 | 0.50 |
| O a | 0.1271 | 0.5000 | 0.0669 | 0.0055 | 0.0057 | 0.0076 | 0.0063 | 0.49 |
| O a | 0.4487 | 0.0000 | 0.1782 | 0.0055 | 0.0057 | 0.0080 | 0.0064 | 0.51 |
| O a | 0.4674 | 0.5000 | 0.8022 | 0.0056 | 0.0059 | 0.0084 | 0.0066 | 0.52 |
| Hg a | 0.4788 | 0.0000 | 0.3688 | 0.0127 | 0.0220 | 0.0223 | 0.0190 | 1.50 |
| Hg a | 0.7396 | 0.5000 | 0.6077 | 0.0164 | 0.0179 | 0.0297 | 0.0213 | 1.69 |
| Na a | 0.8754 | 0.5000 | 0.9916 | 0.0090 | 0.0099 | 0.0111 | 0.0100 | 0.79 |
| Ag a | 0.3968 | 0.0000 | 0.5895 | 0.0181 | 0.0194 | 0.0364 | 0.0246 | 1.94 |
| Na a | 0.5179 | 0.5000 | 0.2490 | 0.0097 | 0.0115 | 0.0186 | 0.0132 | 1.05 |
| Ag a | 0.3449 | 0.5000 | 0.2878 | 0.0103 | 0.0179 | 0.0346 | 0.0209 | 1.65 |
| In a | 0.8811 | 0.0000 | 0.8607 | 0.0037 | 0.0037 | 0.0069 | 0.0048 | 0.38 |
| In a | 0.3698 | 0.5000 | 0.1236 | 0.0037 | 0.0037 | 0.0075 | 0.0050 | 0.39 |
| O a | 0.7925 | 0.0000 | 0.9172 | 0.0056 | 0.0056 | 0.0077 | 0.0063 | 0.50 |
| O a | 0.4587 | 0.5000 | 0.0646 | 0.0054 | 0.0057 | 0.0076 | 0.0062 | 0.49 |
| O a | 0.2804 | 0.5000 | 0.1794 | 0.0060 | 0.0063 | 0.0078 | 0.0067 | 0.53 |
| O a | 0.8028 | 0.5000 | 0.8004 | 0.0059 | 0.0059 | 0.0079 | 0.0066 | 0.52 |
| Hg a | 0.3175 | 0.0000 | 0.4007 | 0.0116 | 0.0170 | 0.0225 | 0.0170 | 1.35 |
| Ag a | 0.5920 | 0.0000 | 0.5817 | 0.0203 | 0.0272 | 0.0277 | 0.0251 | 1.98 |

| T (K) | Mean U of Na | Mean U of Ag | Mean U of In | Mean U of O | Mean U of Hg |
| --- | --- | --- | --- | --- | --- |
| 0 | 0.0039 | 0.0023 | 0.0011 | 0.0029 | 0.0017 |
| 100 | 0.0052 | 0.0076 | 0.0019 | 0.0036 | 0.0069 |
| 200 | 0.0082 | 0.0146 | 0.0034 | 0.0049 | 0.0136 |
| 300 | 0.0116 | 0.0217 | 0.0049 | 0.0065 | 0.0203 |
| 400 | 0.0151 | 0.0289 | 0.0065 | 0.0082 | 0.0270 |
| 600 | 0.0223 | 0.0432 | 0.0097 | 0.0118 | 0.0405 |
| 900 | 0.0332 | 0.0648 | 0.0145 | 0.0173 | 0.0608 |

### The strongest X-ray line, worked through

For 0 0 1, d = 20.5667 Å, so 2θ = 4.29° and sin θ/λ = 0.0243 per Å. Each element's sum is over its atoms in the calculated cell of 36, and holds their phases and thermal factors.

| Element | f (electrons) | Sum, real part | Imaginary part |
| --- | --- | --- | --- |
| Na | 10.88 | 2.791 | −1.155 |
| Ag | 46.79 | −4.110 | 1.091 |
| In | 48.75 | 4.044 | −0.224 |
| O | 7.95 | 7.607 | −0.429 |
| Hg | 79.70 | −4.409 | 0.554 |

Adding f times each sum gives |F| = 264.6 electrons. The line's strength is |F|² times the number of equivalent reflections, 2, times the Lorentz and polarisation factor (1 + cos²2θ)/(sin²θ·cos θ) = 1422.7. Neutrons have the same form without the factor 1 + cos²2θ.

### Lines

From 2θ = 3.1° to 70°, 209 distinct reflections reach 1% of the strongest for X-rays or for neutrons. These are the 150 strongest. Reflections that overlap are listed apart.

| h k l | d (Å) | 2θ (°) | Equivalents | X-ray F (electrons) | X-ray strength (strongest = 100) | Neutron F (fm) | Neutron strength (strongest = 100) |
| --- | --- | --- | --- | --- | --- | --- | --- |
| 0 0 1 | 20.5667 | 4.29 | 2 | 264.6 | 100.0 | 11.2 | 28.7 |
| 0 0 2 | 10.2834 | 8.59 | 2 | 101.5 | 3.7 | 14.3 | 11.7 |
| 2 0 −2 | 7.5662 | 11.69 | 2 | 61.1 | 0.7 | 8.4 | 2.2 |
| 0 0 3 | 6.8556 | 12.90 | 2 | 73.4 | 0.8 | 12.0 | 3.7 |
| 0 0 4 | 5.1417 | 17.23 | 2 | 366.0 | 11.6 | 38.4 | 21.1 |
| 2 0 3 | 4.5953 | 19.30 | 2 | 110.2 | 0.8 | 15.3 | 2.7 |
| 4 0 −2 | 4.2274 | 21.00 | 2 | 102.2 | 0.6 | 18.2 | 3.2 |
| 4 0 −1 | 4.2224 | 21.02 | 2 | 125.0 | 0.9 | 19.0 | 3.5 |
| 2 0 −5 | 4.2155 | 21.06 | 2 | 89.4 | 0.5 | 16.5 | 2.6 |
| 4 0 0 | 4.0504 | 21.93 | 2 | 77.6 | 0.3 | 17.9 | 2.9 |
| 2 0 4 | 3.8485 | 23.09 | 2 | 105.7 | 0.5 | 20.9 | 3.5 |
| 4 0 −4 | 3.7831 | 23.50 | 2 | 96.7 | 0.4 | 16.7 | 2.2 |
| 2 0 −6 | 3.5654 | 24.95 | 2 | 192.0 | 1.5 | 33.8 | 8.0 |
| 2 0 5 | 3.2896 | 27.08 | 2 | 98.5 | 0.3 | 20.5 | 2.5 |
| 1 1 1 | 3.1103 | 28.68 | 4 | 125.4 | 0.9 | 21.0 | 4.7 |
| 1 1 −2 | 3.0854 | 28.91 | 4 | 131.3 | 1.0 | 24.6 | 6.4 |
| 2 0 −7 | 3.0746 | 29.02 | 2 | 122.2 | 0.4 | 25.0 | 3.3 |
| 1 1 2 | 2.9845 | 29.92 | 4 | 117.0 | 0.7 | 23.5 | 5.4 |
| 1 1 −3 | 2.9481 | 30.29 | 4 | 178.3 | 1.7 | 35.7 | 12.3 |
| 0 0 7 | 2.9381 | 30.40 | 2 | 152.1 | 0.6 | 29.8 | 4.2 |
| 2 0 6 | 2.8627 | 31.22 | 2 | 214.8 | 1.1 | 39.2 | 7.0 |
| 6 0 −2 | 2.8293 | 31.60 | 2 | 82.4 | 0.2 | 24.5 | 2.7 |
| 4 0 −7 | 2.8149 | 31.76 | 2 | 275.6 | 1.8 | 48.7 | 10.5 |
| 3 1 −1 | 2.8103 | 31.82 | 4 | 188.4 | 1.7 | 35.0 | 10.8 |
| 4 0 4 | 2.7985 | 31.95 | 2 | 113.5 | 0.3 | 23.0 | 2.3 |
| 6 0 −1 | 2.7878 | 32.08 | 2 | 146.2 | 0.5 | 32.9 | 4.7 |
| 3 1 0 | 2.7769 | 32.21 | 4 | 202.2 | 1.9 | 20.9 | 3.7 |
| 1 1 −4 | 2.7756 | 32.22 | 4 | 198.4 | 1.8 | 35.3 | 10.7 |
| 3 1 −3 | 2.7247 | 32.84 | 4 | 219.8 | 2.2 | 38.7 | 12.4 |
| 6 0 0 | 2.7003 | 33.15 | 2 | 123.8 | 0.3 | 44.4 | 8.0 |
| 3 1 1 | 2.6972 | 33.19 | 4 | 228.2 | 2.3 | 28.0 | 6.4 |
| 2 0 −8 | 2.6955 | 33.21 | 2 | 147.0 | 0.5 | 21.7 | 1.9 |
| 6 0 −5 | 2.6533 | 33.75 | 2 | 123.4 | 0.3 | 22.5 | 2.0 |
| 1 1 4 | 2.6329 | 34.02 | 4 | 347.8 | 5.0 | 60.2 | 28.2 |
| 3 1 −4 | 2.6187 | 34.21 | 4 | 343.4 | 4.8 | 43.0 | 14.2 |
| 1 1 −5 | 2.5883 | 34.63 | 4 | 205.9 | 1.7 | 35.3 | 9.4 |
| 6 0 1 | 2.5790 | 34.76 | 2 | 527.8 | 5.5 | 45.3 | 7.6 |
| 0 0 8 | 2.5708 | 34.87 | 2 | 415.1 | 3.4 | 22.5 | 1.9 |
| 4 0 −8 | 2.5446 | 35.24 | 2 | 276.4 | 1.5 | 52.8 | 10.1 |
| 4 0 5 | 2.5303 | 35.45 | 2 | 150.9 | 0.4 | 29.8 | 3.2 |
| 2 0 7 | 2.5288 | 35.47 | 2 | 178.2 | 0.6 | 33.4 | 4.0 |
| 6 0 −6 | 2.5221 | 35.57 | 2 | 161.5 | 0.5 | 25.5 | 2.3 |
| 3 1 −5 | 2.4870 | 36.09 | 4 | 118.1 | 0.5 | 23.8 | 4.0 |
| 3 1 3 | 2.4455 | 36.72 | 4 | 252.4 | 2.2 | 71.9 | 34.8 |
| 1 1 5 | 2.4446 | 36.73 | 4 | 493.3 | 8.5 | 89.7 | 54.2 |
| 6 0 2 | 2.4377 | 36.84 | 2 | 526.8 | 4.8 | 99.3 | 33.1 |
| 2 0 −9 | 2.3959 | 37.51 | 2 | 283.2 | 1.3 | 51.4 | 8.6 |
| 6 0 −7 | 2.3762 | 37.83 | 2 | 743.7 | 9.1 | 176.9 | 100.0 |
| 5 1 −2 | 2.3439 | 38.37 | 4 | 373.9 | 4.4 | 66.9 | 27.8 |
| 3 1 −6 | 2.3423 | 38.40 | 4 | 94.8 | 0.3 | 20.9 | 2.7 |
| 5 1 −1 | 2.3315 | 38.58 | 4 | 105.5 | 0.3 | 17.4 | 1.9 |
| 5 1 −3 | 2.3262 | 38.68 | 4 | 480.3 | 7.2 | 86.7 | 46.2 |
| 4 0 −9 | 2.3100 | 38.96 | 2 | 182.4 | 0.5 | 32.0 | 3.1 |
| 3 1 4 | 2.2991 | 39.15 | 4 | 287.7 | 2.5 | 102.0 | 62.5 |
| 5 1 0 | 2.2904 | 39.31 | 4 | 117.5 | 0.4 | 22.1 | 2.9 |
| 6 0 3 | 2.2885 | 39.34 | 2 | 369.3 | 2.1 | 97.0 | 28.0 |
| 0 0 9 | 2.2852 | 39.40 | 2 | 276.5 | 1.1 | 74.7 | 16.5 |
| 5 1 −4 | 2.2803 | 39.49 | 4 | 329.9 | 3.2 | 60.7 | 21.8 |
| 1 1 6 | 2.2637 | 39.79 | 4 | 376.9 | 4.2 | 70.0 | 28.6 |
| 6 0 −8 | 2.2265 | 40.48 | 2 | 142.0 | 0.3 | 27.5 | 2.1 |
| 5 1 1 | 2.2248 | 40.51 | 4 | 116.4 | 0.4 | 21.3 | 2.6 |
| 5 1 −5 | 2.2110 | 40.78 | 4 | 114.3 | 0.4 | 20.9 | 2.4 |
| 3 1 −7 | 2.1949 | 41.09 | 4 | 158.0 | 0.7 | 38.7 | 8.3 |
| 2 0 −10 | 2.1541 | 41.91 | 2 | 189.6 | 0.5 | 37.5 | 3.7 |
| 3 1 5 | 2.1522 | 41.94 | 4 | 232.7 | 1.4 | 71.6 | 27.2 |
| 8 0 −3 | 2.1237 | 42.53 | 2 | 137.0 | 0.2 | 29.5 | 2.3 |
| 8 0 −4 | 2.1137 | 42.74 | 2 | 175.1 | 0.4 | 29.7 | 2.3 |
| 8 0 −2 | 2.1112 | 42.80 | 2 | 135.8 | 0.2 | 27.2 | 1.9 |
| 1 1 7 | 2.0957 | 43.13 | 4 | 119.3 | 0.3 | 19.2 | 1.9 |
| 6 0 −9 | 2.0803 | 43.47 | 2 | 216.1 | 0.6 | 49.2 | 6.0 |
| 8 0 −1 | 2.0774 | 43.53 | 2 | 178.5 | 0.4 | 31.3 | 2.4 |
| 1 1 −8 | 2.0582 | 43.96 | 4 | 110.5 | 0.3 | 20.4 | 2.0 |
| 0 0 10 | 2.0567 | 43.99 | 2 | 300.4 | 1.1 | 81.1 | 16.1 |
| 2 0 9 | 2.0444 | 44.27 | 2 | 194.9 | 0.4 | 40.7 | 4.0 |
| 3 1 6 | 2.0109 | 45.05 | 4 | 204.5 | 0.9 | 37.6 | 6.6 |
| 8 0 −7 | 1.9669 | 46.11 | 2 | 238.8 | 0.6 | 45.1 | 4.6 |
| 5 1 4 | 1.9441 | 46.69 | 4 | 122.0 | 0.3 | 28.3 | 3.5 |
| 1 1 8 | 1.9427 | 46.72 | 4 | 94.5 | 0.2 | 20.9 | 1.9 |
| 7 1 −3 | 1.9411 | 46.76 | 4 | 176.1 | 0.6 | 33.2 | 4.9 |
| 7 1 −2 | 1.9381 | 46.84 | 4 | 213.4 | 0.9 | 43.4 | 8.2 |
| 7 1 −1 | 1.9182 | 47.35 | 4 | 152.2 | 0.5 | 33.1 | 4.7 |
| 3 1 7 | 1.8782 | 48.42 | 4 | 281.0 | 1.5 | 62.5 | 16.2 |
| 6 0 6 | 1.8657 | 48.77 | 2 | 175.1 | 0.3 | 34.8 | 2.5 |
| 2 0 10 | 1.8641 | 48.82 | 2 | 226.3 | 0.5 | 46.2 | 4.4 |
| 5 1 5 | 1.8415 | 49.46 | 4 | 144.4 | 0.4 | 33.8 | 4.6 |
| 6 0 −11 | 1.8138 | 50.26 | 2 | 319.3 | 0.9 | 65.3 | 8.3 |
| 3 1 8 | 1.7559 | 52.04 | 4 | 179.7 | 0.5 | 30.5 | 3.4 |
| 6 0 7 | 1.7438 | 52.43 | 2 | 167.1 | 0.2 | 50.8 | 4.7 |
| 5 1 6 | 1.7409 | 52.52 | 4 | 121.1 | 0.2 | 23.1 | 1.9 |
| 2 0 11 | 1.7124 | 53.47 | 2 | 176.5 | 0.2 | 32.7 | 1.9 |
| 7 1 3 | 1.7118 | 53.49 | 4 | 138.0 | 0.3 | 26.2 | 2.4 |
| 10 0 −5 | 1.6910 | 54.20 | 2 | 176.5 | 0.2 | 34.4 | 2.0 |
| 3 1 −11 | 1.6757 | 54.73 | 4 | 244.7 | 0.9 | 85.1 | 24.5 |
| 10 0 −6 | 1.6721 | 54.86 | 2 | 206.5 | 0.3 | 46.6 | 3.7 |
| 7 1 −9 | 1.6673 | 55.03 | 4 | 169.9 | 0.4 | 38.3 | 4.9 |
| 1 1 −11 | 1.6543 | 55.50 | 4 | 154.6 | 0.3 | 37.5 | 4.6 |
| 5 1 7 | 1.6446 | 55.86 | 4 | 114.1 | 0.2 | 23.4 | 1.8 |
| 7 1 4 | 1.6429 | 55.92 | 4 | 178.6 | 0.4 | 42.4 | 5.9 |
| 6 0 8 | 1.6326 | 56.31 | 2 | 231.8 | 0.4 | 90.7 | 13.3 |
| 9 1 −3 | 1.6298 | 56.41 | 4 | 293.0 | 1.1 | 109.2 | 38.5 |
| 9 1 −4 | 1.6292 | 56.43 | 4 | 280.1 | 1.0 | 101.5 | 33.2 |
| 5 1 −11 | 1.6280 | 56.48 | 4 | 204.2 | 0.6 | 43.5 | 6.1 |
| 9 1 −2 | 1.6203 | 56.77 | 4 | 120.7 | 0.2 | 26.9 | 2.3 |
| 0 2 0 | 1.6189 | 56.83 | 2 | 726.1 | 3.5 | 201.5 | 64.8 |
| 9 1 −1 | 1.6011 | 57.51 | 4 | 131.5 | 0.2 | 29.1 | 2.7 |
| 7 1 −10 | 1.5972 | 57.67 | 4 | 126.5 | 0.2 | 32.7 | 3.3 |
| 0 0 13 | 1.5821 | 58.27 | 2 | 161.1 | 0.2 | 35.9 | 2.0 |
| 9 1 0 | 1.5734 | 58.63 | 4 | 198.4 | 0.5 | 34.2 | 3.6 |
| 3 1 −12 | 1.5712 | 58.71 | 4 | 305.6 | 1.1 | 103.4 | 32.4 |
| 1 1 11 | 1.5711 | 58.72 | 4 | 92.2 | 0.1 | 25.0 | 1.9 |
| 9 1 −7 | 1.5694 | 58.79 | 4 | 179.1 | 0.4 | 28.0 | 2.4 |
| 0 2 4 | 1.5442 | 59.85 | 4 | 253.8 | 0.8 | 35.0 | 3.6 |
| 3 1 10 | 1.5425 | 59.92 | 4 | 152.8 | 0.3 | 27.5 | 2.2 |
| 9 1 1 | 1.5383 | 60.10 | 4 | 210.3 | 0.5 | 28.0 | 2.3 |
| 5 1 −12 | 1.5382 | 60.10 | 4 | 369.8 | 1.6 | 77.0 | 17.3 |
| 6 0 9 | 1.5318 | 60.38 | 2 | 239.9 | 0.3 | 83.9 | 10.2 |
| 4 0 11 | 1.5312 | 60.41 | 2 | 214.8 | 0.3 | 49.7 | 3.6 |
| 7 1 6 | 1.5024 | 61.69 | 4 | 196.9 | 0.4 | 44.5 | 5.6 |
| 9 1 2 | 1.4975 | 61.91 | 4 | 129.6 | 0.2 | 29.3 | 2.4 |
| 2 2 −6 | 1.4741 | 63.01 | 4 | 124.2 | 0.2 | 27.3 | 2.0 |
| 7 1 −12 | 1.4575 | 63.81 | 4 | 96.8 | 0.1 | 26.0 | 1.8 |
| 5 1 −13 | 1.4544 | 63.96 | 4 | 369.3 | 1.4 | 79.0 | 16.7 |
| 3 1 11 | 1.4504 | 64.16 | 4 | 67.5 | 0.0 | 42.4 | 4.8 |
| 6 0 10 | 1.4404 | 64.66 | 2 | 193.9 | 0.2 | 50.0 | 3.3 |
| 7 1 7 | 1.4338 | 64.99 | 4 | 303.4 | 0.9 | 71.6 | 13.4 |
| 4 0 12 | 1.4313 | 65.12 | 2 | 201.8 | 0.2 | 42.4 | 2.3 |
| 0 2 7 | 1.4179 | 65.81 | 4 | 118.4 | 0.1 | 27.5 | 1.9 |
| 12 0 −5 | 1.4152 | 65.95 | 2 | 351.6 | 0.6 | 73.0 | 6.8 |
| 12 0 −4 | 1.4147 | 65.98 | 2 | 189.2 | 0.2 | 52.7 | 3.5 |
| 2 2 6 | 1.4092 | 66.27 | 4 | 137.4 | 0.2 | 31.4 | 2.5 |
| 12 0 −6 | 1.4091 | 66.27 | 2 | 355.8 | 0.6 | 52.7 | 3.5 |
| 9 1 4 | 1.4046 | 66.51 | 4 | 110.2 | 0.1 | 44.2 | 4.9 |
| 4 2 −7 | 1.4033 | 66.58 | 4 | 177.9 | 0.3 | 40.3 | 4.1 |
| 6 2 −1 | 1.4000 | 66.77 | 4 | 116.8 | 0.1 | 28.6 | 2.1 |
| 8 0 8 | 1.3992 | 66.80 | 2 | 192.0 | 0.2 | 44.5 | 2.5 |
| 12 0 −7 | 1.3966 | 66.94 | 2 | 77.4 | 0.0 | 43.8 | 2.4 |
| 3 1 −14 | 1.3906 | 67.28 | 4 | 157.8 | 0.2 | 52.3 | 6.8 |
| 5 1 10 | 1.3903 | 67.29 | 4 | 152.4 | 0.2 | 30.4 | 2.3 |
| 6 2 0 | 1.3885 | 67.39 | 4 | 100.0 | 0.1 | 41.8 | 4.3 |
| 1 1 13 | 1.3838 | 67.65 | 4 | 145.6 | 0.2 | 35.5 | 3.1 |
| 11 1 −2 | 1.3787 | 67.93 | 4 | 210.0 | 0.4 | 47.8 | 5.6 |
| 5 1 −14 | 1.3768 | 68.04 | 4 | 190.1 | 0.3 | 38.7 | 3.7 |
| 6 2 1 | 1.3711 | 68.36 | 4 | 371.7 | 1.2 | 35.4 | 3.0 |
| 0 0 15 | 1.3711 | 68.36 | 2 | 158.9 | 0.1 | 62.3 | 4.7 |
| 7 1 8 | 1.3678 | 68.55 | 4 | 279.6 | 0.7 | 56.3 | 7.7 |
| 4 2 −8 | 1.3659 | 68.66 | 4 | 179.6 | 0.3 | 43.6 | 4.6 |
| 2 2 7 | 1.3634 | 68.80 | 4 | 119.0 | 0.1 | 27.3 | 1.8 |
| 11 1 −1 | 1.3623 | 68.87 | 4 | 283.3 | 0.7 | 63.9 | 9.8 |
| 12 0 0 | 1.3501 | 69.57 | 2 | 242.1 | 0.2 | 93.0 | 10.3 |
| 6 2 2 | 1.3486 | 69.67 | 4 | 340.2 | 1.0 | 81.5 | 15.8 |

## Limits

As a test, six supercells were drawn from the harmonic phonons' own distribution of displacements, with zero-point motion. This is the rms force that the harmonic constants miss in them, as a share of the whole, at the first of 100, 300 and 600 K where it passes 40%. The test's supercell is smaller than the phonons', and has harmonic constants of its own. A large share need not shift an element's mean frequency much.

| T (K) | All atoms of ordering F1-1 | O | Na | Ag | In | Hg |
| --- | --- | --- | --- | --- | --- | --- |
| 300 | 28% | 22% | 26% | 43% | 22% | 51% |
| 600 | 43% | 31% | 37% | 67% | 31% | 60% |

| T (K) | All atoms of ordering F1-37 | Na | Ag | In | O | Hg |
| --- | --- | --- | --- | --- | --- | --- |
| 300 | 28% | 27% | 48% | 23% | 23% | 43% |
| 600 | 52% | 36% | 74% | 31% | 31% | 79% |

Texture, absorption, anomalous scattering and diffuse scattering are left out. Each ordering is periodic, so lines that come only from its order would be weaker, broader or absent in a disordered sample. Neutrons are strongly absorbed by natural Hg and In, and that absorption is left out. In ordering F1-1 43% of the rms force at 600 K isn't harmonic, so its values at that temperature and above are rough. For Hg in ordering F1-1 51% of the rms force isn't harmonic at 300 K, so that element's motion is rough from there. In ordering F1-37 52% of the rms force at 600 K isn't harmonic, so its values at that temperature and above are rough. For Ag in ordering F1-37 48% of the rms force isn't harmonic at 300 K, so that element's motion is rough from there. No separate long-range electric term is added to the phonons, so the splitting of longitudinal from transverse optical modes is missing at Γ and rough near it.


DFT did not finish relaxing ordering F1-1, so its peaks' angles, and their shifts in the learned potential's cell, are for a cell
  that isn't at DFT's minimum.

Further known sources of error: the mesh of k-points or wave vectors.